# Fermi surface and conduction: GdTc4Pt12, polymorph F1

The bands are VASP's, in r²SCAN, with a Hubbard U where the polymorph has one.

GdTc4Pt12 is treated as an alloy, with no charges.

## Fermi surface and conduction of GdTc4Pt12 (F1)

The values are those of state F1-1, which stands for 67% of the polymorph at 300 K. The other orderings are left out.

The cell, in Å, is the one relaxed in r²SCAN+rVV10, with 34 atoms. Tensors are in its Cartesian frame.

```
    0.0000    -3.8958     0.0000
   -8.1426     1.9479     0.0005
    0.0291     0.0000   -16.5244
```

The density was found in r²SCAN+U, in VASP, with plane waves to 500 eV on an 8×8×2 mesh. 2 atoms start with a moment (parallel, as in the lowest of the calculated orders that fit this cell), and on the density's mesh the cell ends with 14.13 μB. The moments are kept fully ordered at every temperature. U − J is 2.6 eV on Gd, as fixed by matching HSE06's moment in this compound. The levels were then calculated on a 14×14×4 mesh, at 219 distinct points, and BoltzTraP2's Fourier series carried them to a 135×63×33 one. All that took 11548 s on 60 CPUs (AMD EPYC). These are the levels of the 8 bands that come nearest to the Fermi level, in eV from VASP's value of it, at the 120 points where one is nearest.

| k | Band 300↑ | Band 301↑ | Band 303↑ | Band 304↑ | Band 286↓ | Band 287↓ | Band 289↓ | Band 290↓ |
| --- | --- | --- | --- | --- | --- | --- | --- | --- |
| (0.357, 0.143, 0) | −0.296 | −0.216 | −0.014 | 0.056 | −0.289 | −0.210 | 0.000 | 0.069 |
| (0.071, 0.214, 0) | −0.003 | 0.091 | 0.242 | 0.318 | 0.000 | 0.106 | 0.252 | 0.328 |
| (0.143, 0.286, 0.25) | −0.015 | 0.036 | 0.188 | 0.258 | 0.000 | 0.046 | 0.193 | 0.261 |
| (0.214, −0.286, 0.25) | −0.072 | 0.000 | 0.177 | 0.292 | −0.053 | 0.004 | 0.184 | 0.296 |
| (0.214, 0, 0.5) | −0.031 | −0.006 | 0.165 | 0.268 | −0.024 | 0.000 | 0.177 | 0.282 |
| (0.5, 0, 0) | −0.400 | −0.228 | −0.073 | −0.001 | −0.383 | −0.188 | −0.062 | 0.024 |
| (0.357, 0.071, 0) | −0.220 | −0.197 | −0.006 | 0.069 | −0.216 | −0.186 | 0.001 | 0.080 |
| (0.429, 0.071, 0) | −0.343 | −0.245 | −0.028 | 0.017 | −0.319 | −0.239 | 0.001 | 0.020 |
| (0.5, 0.071, 0) | −0.411 | −0.229 | −0.073 | 0.001 | −0.398 | −0.192 | −0.064 | 0.024 |
| (0.357, 0.286, 0) | −0.310 | −0.259 | −0.014 | 0.025 | −0.303 | −0.253 | 0.001 | 0.055 |
| (0.143, 0.357, 0) | −0.001 | 0.065 | 0.231 | 0.295 | 0.006 | 0.080 | 0.231 | 0.306 |
| (0.5, 0, 0.25) | −0.324 | −0.184 | −0.068 | −0.012 | −0.301 | −0.163 | −0.053 | 0.001 |
| (0.071, 0.286, 0.25) | −0.011 | 0.041 | 0.236 | 0.324 | 0.001 | 0.040 | 0.244 | 0.325 |
| (0.286, 0, 0.5) | −0.081 | −0.010 | 0.181 | 0.234 | −0.072 | −0.001 | 0.180 | 0.250 |
| (0.357, 0.071, 0.5) | −0.191 | −0.113 | −0.001 | 0.194 | −0.179 | −0.108 | 0.011 | 0.221 |
| (0.143, 0.143, 0.5) | −0.064 | −0.001 | 0.195 | 0.287 | −0.054 | 0.010 | 0.197 | 0.296 |
| (0.286, 0.143, 0.5) | −0.160 | −0.001 | 0.149 | 0.202 | −0.158 | 0.008 | 0.164 | 0.211 |
| (0.429, 0, 0) | −0.330 | −0.189 | −0.011 | 0.022 | −0.320 | −0.178 | 0.002 | 0.036 |
| (0.214, 0.071, 0.25) | −0.003 | 0.046 | 0.195 | 0.264 | 0.002 | 0.046 | 0.204 | 0.276 |
| (−0.429, 0.071, 0.25) | −0.292 | −0.212 | −0.002 | 0.028 | −0.253 | −0.185 | 0.008 | 0.047 |
| (0.143, 0.214, 0.25) | −0.002 | 0.039 | 0.215 | 0.288 | 0.006 | 0.050 | 0.223 | 0.301 |
| (−0.429, 0.357, 0.25) | −0.282 | −0.141 | −0.057 | −0.026 | −0.266 | −0.131 | −0.031 | 0.002 |
| (0.429, 0.429, 0.25) | −0.358 | −0.253 | −0.073 | 0.002 | −0.319 | −0.242 | −0.045 | 0.019 |
| (0.357, −0.429, 0.25) | −0.236 | −0.199 | −0.012 | 0.107 | −0.221 | −0.184 | −0.002 | 0.123 |
| (0.214, 0.071, 0.5) | −0.043 | 0.002 | 0.144 | 0.278 | −0.040 | 0.007 | 0.150 | 0.288 |
| (−0.214, 0, 0.25) | −0.040 | 0.003 | 0.204 | 0.275 | −0.025 | 0.006 | 0.212 | 0.285 |
| (0.286, 0.071, 0.25) | −0.100 | 0.003 | 0.132 | 0.240 | −0.097 | 0.007 | 0.145 | 0.246 |
| (0.071, −0.357, 0.25) | −0.006 | 0.109 | 0.222 | 0.312 | −0.003 | 0.122 | 0.220 | 0.325 |
| (0.286, 0.071, 0.5) | −0.128 | −0.003 | 0.167 | 0.219 | −0.121 | 0.003 | 0.173 | 0.229 |
| (0.143, 0.214, 0.5) | −0.050 | 0.003 | 0.187 | 0.285 | −0.041 | 0.014 | 0.186 | 0.293 |
| (−0.429, 0.214, 0.5) | −0.270 | −0.159 | −0.077 | −0.008 | −0.268 | −0.141 | −0.055 | 0.003 |
| (0.286, 0, 0) | −0.117 | −0.005 | 0.186 | 0.223 | −0.111 | −0.004 | 0.187 | 0.234 |
| (0.214, 0.071, 0) | 0.004 | 0.051 | 0.224 | 0.303 | 0.004 | 0.055 | 0.239 | 0.310 |
| (0.429, 0.286, 0) | −0.364 | −0.347 | −0.025 | 0.046 | −0.344 | −0.319 | −0.004 | 0.067 |
| (0.286, 0, 0.25) | −0.068 | −0.014 | 0.149 | 0.223 | −0.066 | −0.004 | 0.157 | 0.235 |
| (−0.214, 0.071, 0.25) | −0.044 | 0.004 | 0.225 | 0.275 | −0.032 | 0.005 | 0.229 | 0.294 |
| (0.357, 0.143, 0.25) | −0.256 | −0.194 | −0.004 | 0.078 | −0.249 | −0.190 | 0.008 | 0.099 |
| (0.429, 0, 0.5) | −0.246 | −0.198 | −0.022 | 0.034 | −0.227 | −0.181 | −0.004 | 0.076 |
| (0.286, 0.214, 0.5) | −0.180 | −0.012 | 0.138 | 0.163 | −0.182 | −0.004 | 0.149 | 0.181 |
| (0.357, 0.214, 0) | −0.308 | −0.238 | −0.009 | 0.037 | −0.303 | −0.231 | 0.005 | 0.067 |
| (−0.429, 0, 0.25) | −0.307 | −0.197 | −0.014 | 0.016 | −0.277 | −0.171 | −0.005 | 0.043 |
| (0.214, 0.143, 0.25) | 0.005 | 0.041 | 0.187 | 0.258 | 0.010 | 0.043 | 0.196 | 0.268 |
| (0.429, 0.143, 0.25) | −0.378 | −0.278 | −0.058 | −0.005 | −0.366 | −0.258 | −0.031 | 0.007 |
| (0.357, 0.214, 0.25) | −0.270 | −0.240 | −0.009 | 0.073 | −0.261 | −0.232 | 0.005 | 0.100 |
| (0.071, 0.429, 0.5) | 0.005 | 0.098 | 0.278 | 0.337 | 0.009 | 0.109 | 0.288 | 0.340 |
| (0.429, 0.214, 0) | −0.366 | −0.332 | −0.030 | 0.036 | −0.348 | −0.310 | −0.006 | 0.052 |
| (0.5, 0.286, 0.25) | −0.374 | −0.321 | −0.080 | −0.023 | −0.359 | −0.286 | −0.063 | −0.006 |
| (0.357, 0.5, 0.25) | −0.285 | −0.187 | −0.024 | 0.085 | −0.274 | −0.175 | 0.006 | 0.094 |
| (0, 0.143, 0) | −0.041 | 0.128 | 0.293 | 0.408 | −0.007 | 0.150 | 0.318 | 0.410 |
| (0.429, 0.143, 0) | −0.350 | −0.306 | −0.036 | 0.021 | −0.329 | −0.292 | −0.007 | 0.030 |
| (0.5, 0.143, 0) | −0.413 | −0.251 | −0.051 | −0.007 | −0.404 | −0.220 | −0.044 | 0.019 |
| (0, 0.214, 0) | 0.015 | 0.125 | 0.279 | 0.348 | 0.007 | 0.148 | 0.298 | 0.343 |
| (0.286, 0.286, 0) | −0.196 | −0.097 | 0.080 | 0.113 | −0.191 | −0.088 | 0.093 | 0.121 |
| (0.286, 0.357, 0) | −0.207 | −0.103 | 0.072 | 0.104 | −0.204 | −0.094 | 0.083 | 0.109 |
| (0.5, 0.214, 0.25) | −0.398 | −0.340 | −0.115 | −0.007 | −0.374 | −0.310 | −0.097 | 0.014 |
| (0.143, −0.286, 0.25) | −0.046 | −0.010 | 0.189 | 0.314 | −0.038 | −0.007 | 0.195 | 0.320 |
| (−0.429, 0.071, 0.5) | −0.249 | −0.188 | −0.076 | 0.007 | −0.224 | −0.177 | −0.052 | 0.034 |
| (−0.357, 0.071, 0.5) | −0.156 | −0.079 | 0.083 | 0.137 | −0.147 | −0.064 | 0.091 | 0.147 |
| (0.357, 0.143, 0.5) | −0.218 | −0.135 | −0.007 | 0.141 | −0.213 | −0.127 | 0.017 | 0.157 |
| (0.143, 0, 0.25) | −0.040 | 0.008 | 0.253 | 0.311 | −0.033 | 0.022 | 0.262 | 0.326 |
| (0.357, 0.286, 0.25) | −0.280 | −0.259 | −0.022 | 0.101 | −0.268 | −0.252 | −0.008 | 0.128 |
| (0.286, 0.429, 0.25) | −0.185 | −0.054 | 0.098 | 0.170 | −0.185 | −0.041 | 0.104 | 0.184 |
| (0.429, 0.5, 0.25) | −0.328 | −0.209 | −0.050 | −0.008 | −0.285 | −0.193 | −0.034 | 0.016 |
| (0.071, 0.357, 0.5) | 0.008 | 0.047 | 0.257 | 0.343 | 0.012 | 0.060 | 0.261 | 0.343 |
| (0.143, 0, 0) | −0.106 | −0.017 | 0.294 | 0.343 | −0.084 | −0.009 | 0.301 | 0.360 |
| (0.214, 0.214, 0) | −0.027 | 0.009 | 0.161 | 0.266 | −0.023 | 0.015 | 0.170 | 0.273 |
| (0, 0, 0.25) | 0.009 | 0.146 | 0.243 | 0.363 | 0.031 | 0.168 | 0.263 | 0.373 |
| (−0.286, 0, 0.25) | −0.084 | −0.013 | 0.185 | 0.248 | −0.078 | −0.009 | 0.179 | 0.263 |
| (0.286, 0.143, 0.25) | −0.140 | −0.011 | 0.096 | 0.237 | −0.139 | −0.009 | 0.107 | 0.251 |
| (−0.429, 0.143, 0.25) | −0.286 | −0.220 | −0.013 | 0.036 | −0.285 | −0.204 | 0.009 | 0.055 |
| (0.071, 0.214, 0.25) | −0.009 | 0.066 | 0.219 | 0.338 | −0.016 | 0.079 | 0.235 | 0.339 |
| (−0.429, 0.286, 0.25) | −0.263 | −0.129 | −0.051 | −0.017 | −0.254 | −0.120 | −0.027 | 0.009 |
| (0, −0.071, 0.25) | 0.009 | 0.135 | 0.289 | 0.363 | 0.034 | 0.158 | 0.305 | 0.378 |
| (0.286, 0.143, 0) | −0.115 | −0.066 | 0.092 | 0.194 | −0.105 | −0.065 | 0.095 | 0.209 |
| (0, 0.429, 0) | 0.010 | 0.181 | 0.256 | 0.281 | 0.039 | 0.181 | 0.271 | 0.277 |
| (−0.429, 0.214, 0.25) | −0.275 | −0.176 | −0.029 | 0.011 | −0.272 | −0.166 | −0.010 | 0.035 |
| (0.214, 0.357, 0.25) | −0.056 | 0.010 | 0.169 | 0.241 | −0.056 | 0.016 | 0.183 | 0.248 |
| (−0.214, 0.071, 0.5) | −0.033 | 0.010 | 0.204 | 0.242 | −0.028 | 0.019 | 0.221 | 0.255 |
| (−0.429, 0.071, 0) | −0.338 | −0.155 | −0.023 | 0.033 | −0.329 | −0.139 | −0.011 | 0.055 |
| (0.5, 0.214, 0) | −0.395 | −0.274 | −0.061 | −0.016 | −0.387 | −0.247 | −0.049 | 0.011 |
| (0, 0.071, 0.25) | −0.026 | 0.142 | 0.210 | 0.355 | −0.011 | 0.157 | 0.236 | 0.367 |
| (−0.357, 0.286, 0.25) | −0.130 | −0.053 | 0.052 | 0.140 | −0.126 | −0.041 | 0.060 | 0.145 |
| (0, −0.143, 0.25) | −0.012 | 0.140 | 0.291 | 0.344 | 0.011 | 0.161 | 0.307 | 0.363 |
| (0.5, 0, 0.5) | −0.262 | −0.158 | −0.020 | 0.095 | −0.254 | −0.153 | −0.011 | 0.125 |
| (0.214, 0, 0) | −0.013 | 0.047 | 0.249 | 0.336 | −0.012 | 0.052 | 0.256 | 0.354 |
| (0.143, 0.214, 0) | −0.014 | 0.041 | 0.240 | 0.309 | −0.012 | 0.043 | 0.255 | 0.320 |
| (0.286, 0.214, 0) | −0.157 | −0.082 | 0.105 | 0.139 | −0.150 | −0.072 | 0.112 | 0.159 |
| (−0.357, 0.214, 0.25) | −0.154 | −0.037 | 0.069 | 0.144 | −0.149 | −0.033 | 0.067 | 0.147 |
| (0.5, 0.143, 0.5) | −0.361 | −0.251 | −0.081 | −0.039 | −0.332 | −0.219 | −0.067 | −0.012 |
| (−0.429, 0.143, 0.5) | −0.254 | −0.165 | −0.100 | 0.012 | −0.240 | −0.157 | −0.075 | 0.025 |
| (0, 0, 0) | −0.013 | 0.175 | 0.292 | 0.400 | 0.034 | 0.176 | 0.318 | 0.425 |
| (0.071, 0.286, 0) | 0.013 | 0.139 | 0.235 | 0.301 | 0.022 | 0.143 | 0.252 | 0.309 |
| (0.357, 0.429, 0.25) | −0.296 | −0.224 | −0.040 | 0.109 | −0.292 | −0.211 | −0.013 | 0.128 |
| (−0.357, 0.143, 0) | −0.169 | −0.139 | 0.091 | 0.150 | −0.164 | −0.139 | 0.092 | 0.148 |
| (0.143, 0.286, 0) | −0.019 | 0.079 | 0.227 | 0.319 | −0.015 | 0.085 | 0.232 | 0.328 |
| (0.429, 0.071, 0.25) | −0.318 | −0.269 | −0.060 | 0.015 | −0.308 | −0.245 | −0.041 | 0.039 |
| (0.429, 0.214, 0.25) | −0.407 | −0.282 | −0.075 | 0.015 | −0.387 | −0.267 | −0.049 | 0.027 |
| (−0.214, 0.071, 0) | −0.060 | 0.016 | 0.235 | 0.337 | −0.056 | 0.020 | 0.239 | 0.350 |
| (0.071, 0.357, 0.25) | −0.024 | 0.097 | 0.229 | 0.316 | −0.016 | 0.104 | 0.227 | 0.314 |
| (0.143, 0.429, 0.25) | −0.018 | 0.051 | 0.228 | 0.267 | −0.016 | 0.064 | 0.234 | 0.269 |
| (0, 0.071, 0.5) | −0.033 | 0.112 | 0.213 | 0.341 | −0.016 | 0.124 | 0.227 | 0.349 |
| (−0.286, 0.214, 0.25) | −0.097 | 0.017 | 0.139 | 0.212 | −0.098 | 0.020 | 0.144 | 0.223 |
| (0.5, 0.429, 0.25) | −0.352 | −0.161 | −0.061 | −0.041 | −0.329 | −0.140 | −0.055 | −0.017 |
| (0.5, 0.071, 0.5) | −0.298 | −0.166 | −0.048 | 0.017 | −0.290 | −0.158 | −0.024 | 0.041 |
| (−0.143, 0.071, 0.5) | −0.079 | 0.017 | 0.229 | 0.268 | −0.073 | 0.028 | 0.235 | 0.289 |
| (0.071, 0.286, 0.5) | −0.017 | 0.032 | 0.219 | 0.352 | −0.017 | 0.042 | 0.220 | 0.353 |
| (0.286, 0.071, 0) | −0.127 | −0.018 | 0.120 | 0.213 | −0.117 | −0.021 | 0.133 | 0.223 |
| (0.5, 0.071, 0.25) | −0.386 | −0.231 | −0.095 | 0.018 | −0.365 | −0.202 | −0.078 | 0.027 |
| (0.429, 0.071, 0.5) | −0.320 | −0.218 | −0.050 | 0.020 | −0.292 | −0.199 | −0.018 | 0.033 |
| (0.429, 0.214, 0.5) | −0.334 | −0.300 | −0.111 | 0.018 | −0.307 | −0.282 | −0.083 | 0.029 |
| (0.429, 0.286, 0.5) | −0.342 | −0.310 | −0.106 | 0.018 | −0.311 | −0.292 | −0.079 | 0.028 |
| (0, 0.5, 0.5) | 0.046 | 0.187 | 0.280 | 0.305 | 0.050 | 0.177 | 0.265 | 0.324 |
| (0.143, 0.357, 0.25) | −0.021 | 0.053 | 0.162 | 0.252 | −0.019 | 0.076 | 0.165 | 0.252 |
| (0.143, 0, 0.5) | −0.087 | 0.019 | 0.234 | 0.266 | −0.081 | 0.028 | 0.239 | 0.282 |
| (0.214, 0.143, 0) | −0.020 | 0.042 | 0.168 | 0.298 | −0.021 | 0.048 | 0.175 | 0.301 |
| (0.5, 0.143, 0.25) | −0.386 | −0.285 | −0.111 | 0.020 | −0.361 | −0.250 | −0.093 | 0.046 |
| (0, 0.286, 0.25) | −0.020 | 0.099 | 0.271 | 0.305 | −0.024 | 0.113 | 0.292 | 0.298 |
| (0.357, 0.357, 0.25) | −0.283 | −0.261 | −0.038 | 0.107 | −0.276 | −0.248 | −0.020 | 0.134 |
| (0.5, 0.357, 0.25) | −0.371 | −0.231 | −0.043 | −0.039 | −0.349 | −0.194 | −0.035 | −0.020 |
| (0, 0.071, 0) | −0.028 | 0.159 | 0.295 | 0.406 | 0.021 | 0.180 | 0.321 | 0.424 |

For the density VASP printed:

```
       N       E                     dE             d eps       ncg     rms          rms(c)
DAV:   1     0.112283685353E+05    0.11228E+05   -0.35308E+05 66465   0.224E+03
DAV:   2    -0.281286642340E+03   -0.11510E+05   -0.11153E+05 66720   0.946E+02
DAV:   3    -0.175645842613E+04   -0.14752E+04   -0.13716E+04 77940   0.333E+02
DAV:   4    -0.192601001266E+04   -0.16955E+03   -0.15145E+03 87570   0.115E+02
DAV:   5    -0.194222100188E+04   -0.16211E+02   -0.15158E+02102150   0.328E+01
DAV:   6    -0.194336520433E+04   -0.11442E+01   -0.11014E+01107460   0.819E+00    0.425E+02
DAV:   7    -0.153384506649E+04    0.40952E+03   -0.13832E+02 86205   0.434E+01    0.290E+02
DAV:   8    -0.154838018619E+04   -0.14535E+02   -0.87614E+01 83820   0.598E+01    0.138E+02
DAV:   9    -0.154881169798E+04   -0.43151E+00   -0.71276E+01 87645   0.337E+01    0.815E+01
DAV:  10    -0.153958726996E+04    0.92244E+01   -0.34941E+01 83520   0.195E+01    0.371E+01
DAV:  11    -0.153684951574E+04    0.27378E+01   -0.12620E+01 87840   0.113E+01    0.252E+01
DAV:  12    -0.153656267631E+04    0.28684E+00   -0.61893E+00 88770   0.813E+00    0.177E+01
DAV:  13    -0.153624112779E+04    0.32155E+00   -0.18924E+00 86670   0.570E+00    0.143E+01
DAV:  14    -0.153612448166E+04    0.11665E+00   -0.45204E-01 84525   0.302E+00    0.984E+00
DAV:  15    -0.153613441041E+04   -0.99287E-02   -0.24999E-01 87960   0.251E+00    0.744E+00
DAV:  16    -0.153611705202E+04    0.17358E-01   -0.17627E-01 88755   0.234E+00    0.488E+00
DAV:  17    -0.153610792349E+04    0.91285E-02   -0.82175E-02 95445   0.155E+00    0.307E+00
DAV:  18    -0.153610641262E+04    0.15109E-02   -0.30847E-02 89880   0.787E-01    0.164E+00
DAV:  19    -0.153610350608E+04    0.29065E-02   -0.11033E-02 87465   0.419E-01    0.114E+00
DAV:  20    -0.153610278908E+04    0.71699E-03   -0.72034E-03 84810   0.292E-01    0.713E-01
DAV:  21    -0.153610256710E+04    0.22199E-03   -0.16007E-03 76080   0.167E-01    0.387E-01
DAV:  22    -0.153610269229E+04   -0.12519E-03   -0.77920E-04 62010   0.133E-01    0.188E-01
DAV:  23    -0.153610262885E+04    0.63441E-04   -0.18100E-04 33630   0.985E-02    0.966E-02
DAV:  24    -0.153610258613E+04    0.42717E-04   -0.15243E-04 35295   0.626E-02    0.735E-02
DAV:  25    -0.153610258386E+04    0.22652E-05   -0.14332E-04 32775   0.474E-02    0.591E-02
DAV:  26    -0.153610259199E+04   -0.81269E-05   -0.70168E-05 32760   0.391E-02    0.433E-02
DAV:  27    -0.153610259660E+04   -0.46059E-05   -0.33959E-05 32760   0.312E-02
   1 F= -.15361026E+04 E0= -.15360431E+04  d E =-.118925E+00  mag=    14.1308
```

### The Fermi surface

Counting the electrons on the fine mesh at 300 K puts the Fermi level 0 meV from VASP's. The sheets are:

| Band | Share of the zone filled | States per eV and cell | Speed (10⁶ m/s) | Width (eV) |
| --- | --- | --- | --- | --- |
| 298↑ | 0.997 | 0.111 | 0.10 | 0.53 |
| 299↑ | 0.979 | 0.720 | 0.099 | 0.51 |
| 300↑ | 0.846 | 2.79 | 0.13 | 0.57 |
| 301↑ | 0.537 | 3.11 | 0.14 | 0.57 |
| 302↑ | 0.362 | 1.36 | 0.18 | 0.55 |
| 303↑ | 0.238 | 1.79 | 0.15 | 0.43 |
| 304↑ | 0.094 | 1.80 | 0.12 | 0.46 |
| 305↑ | 0.011 | 0.374 | 0.11 | 0.45 |
| 284↓ | 0.997 | 0.119 | 0.10 | 0.53 |
| 285↓ | 0.977 | 0.790 | 0.10 | 0.51 |
| 286↓ | 0.827 | 3.01 | 0.12 | 0.57 |
| 287↓ | 0.515 | 2.90 | 0.14 | 0.56 |
| 288↓ | 0.348 | 1.40 | 0.17 | 0.53 |
| 289↓ | 0.206 | 2.13 | 0.12 | 0.42 |
| 290↓ | 0.062 | 1.48 | 0.11 | 0.46 |
| 291↓ | 0.005 | 0.177 | 0.11 | 0.45 |

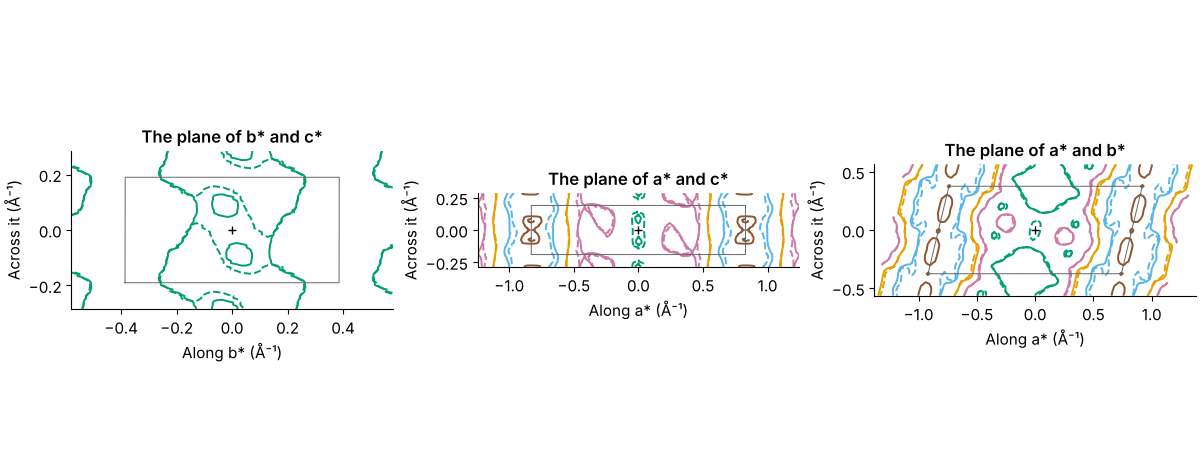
The Fermi surface of GdTc4Pt12 (F1), cut by three planes through Γ, which the cross marks. The grey outline is one cell of the reciprocal lattice, whose a*, b* and c* lie along the Cartesian directions (−0.23, −0.97, 0.00), (−1.00, 0.00, 0.00) and (0.00, 0.00, −1.00). Colours tell neighbouring bands apart, and repeat. Dashed lines are those of spin ↓, the minority.

### Conduction

With one time τ between collisions, σ/τ = e² ∑ vv (−∂f/∂E) over a unit volume. At 300 K, in 10¹⁹ S/(m s), it is:

```
    3.223     0.000     0.254
    0.000     7.350     0.000
    0.254     0.000     2.425
```

Each principal value gives a plasma energy ħ√(σ/τε₀). With one free path λ instead, σ/λ is the same sum with each term over its speed. In 10¹⁴ S/m² it is:

```
    2.337     0.000     0.116
    0.000     4.676     0.000
    0.116     0.000     1.865
```

16 bands cross the Fermi level, with 0.71 states per eV and atom and a root mean square speed of 0.13×10⁶ m/s. The unscreened plasma energies along the principal axes are 1.1, 1.3 and 1.9 eV. The product of the resistivity and the free path is 34×10⁻¹⁶ Ω m², the inverse of the mean σ/λ, which is for grains side by side.

| T (K) | Fermi level (meV) | States per eV and atom | σ/τ (S/(m s)) | σ/τ on the coarser mesh | S (μV/K) | S on the coarser mesh |
| --- | --- | --- | --- | --- | --- | --- |
| 300 | 0 | 0.710 | 4.33×10¹⁹ | 2.67×10¹⁹ | +0.2 | +2.2 |
| 600 | +2 | 0.708 | 4.54×10¹⁹ | 2.83×10¹⁹ | +6.0 | +10.8 |
| 900 | +3 | 0.708 | 4.67×10¹⁹ | 2.94×10¹⁹ | +11.4 | +16.9 |

### Limits

With the bands that adjoin them, those at the Fermi level span at least 2.0 eV. A large cell folds its bands, so one band's width doesn't show that the electrons are localised. Two bands touch within 0.1 eV of the Fermi level. The Fourier series rounds that crossing, which tends to make the density of states too high and the speeds too low. Spin–orbit coupling is left out, though it's strong in the open f shell of Gd. So the moments are of spin alone, and wherever f states carry the current these values may be off by far more than their error bars. That shell's filling is the one in which the run settled, and wasn't compared with others. A mesh twice as coarse, on the same density, changes the mean σ/τ by 38%, and a Fourier series smooths the places where bands cross. Spin–orbit coupling is left out. The time between collisions wasn't calculated, since that needs the coupling to phonons, so no resistivity is predicted. One time for all carriers often gives a metal's Seebeck coefficient the wrong sign.
